# Infrared spectrum and reflectivity: Er3Al4O4F13, polymorph S1

The nominal charges in Er3Al4O4F13 are Er +3, Al +3, O -2 and F -1.

## The lines

A vibration absorbs infrared light if it moves charge. Its dipole p is the sum over the atoms of the Born charge times the mass-weighted eigenvector over the root of the mass. The modes are from r²SCAN+rVV10 and the Born charges from r²SCAN, both in our DFT code. A line's strength, averaged over directions, is 974.88 |p|² in km/mol of cells, with p in e/√amu. For the strongest, at 866 cm⁻¹ (A), that is 974.88 × 0.84019 = 819.1 km/mol, and the cell holds one formula unit.

The log of the vibrations tells of the 4f electrons.

| cm⁻¹ | µm | Symmetry | Strength (km/mol per formula unit) | Share of all (%) | Share along x, y, z (%) | Kinetic energy and motion |
| --- | --- | --- | --- | --- | --- | --- |
| 68.4 | 146.2 | A | 44.0 | 0.4 | 36 29 35 | Er 52%, F 40% |
| 88.4 | 113.1 | A | 20.2 | 0.2 | 13 28 59 | Er 80% |
| 95.9 | 104.3 | A | 16.3 | 0.2 | 11 71 18 | Er 66%, F 30% |
| 107.2 | 93.3 | A | 50.6 | 0.5 | 93 0 7 | Er 54%, F 30% |
| 116.5 | 85.8 | A | 76.0 | 0.8 | 69 0 31 | Er 53%, F 26% |
| 124.7 | 80.2 | A | 58.1 | 0.6 | 8 2 90 | Er 67%, F 28% |
| 133.1 | 75.2 | A | 10.3 | 0.1 | 51 2 47 | Er 55%, F 30% |
| 144.8 | 69.1 | A | 26.0 | 0.3 | 82 16 1 | F 73%, Er 15% |
| 150.0 | 66.7 | A | 166 | 1.7 | 74 24 2 | F 51%, Er 36% |
| 165.1 | 60.6 | A | 184 | 1.8 | 26 34 40 | F 69%, Er 19% |
| 173.4 | 57.7 | A | 18.9 | 0.2 | 13 4 82 | F 50%, Er 44% |
| 180.2 | 55.5 | A | 7.42 | 0.1 | 30 64 6 | F 74% |
| 183.4 | 54.5 | A | 143 | 1.4 | 15 8 77 | F 69% |
| 191.7 | 52.2 | A | 176 | 1.8 | 26 12 62 | F 77% |
| 199.7 | 50.1 | A | 77.3 | 0.8 | 8 92 0 | F 67% |
| 201.5 | 49.6 | A | 118 | 1.2 | 3 63 34 | F 51%, O 21%, Er 20% |
| 217.5 | 46.0 | A | 47.8 | 0.5 | 0 81 19 | F 73% |
| 219.1 | 45.6 | A | 58.3 | 0.6 | 51 0 49 | F 79% |
| 221.8 | 45.1 | A | 29.5 | 0.3 | 30 1 68 | F 74% |
| 227.3 | 44.0 | A | 241 | 2.4 | 88 12 1 | F 51%, Er 25% |
| 235.8 | 42.4 | A | 23.7 | 0.2 | 3 62 35 | F 79% |
| 239.5 | 41.8 | A | 22.1 | 0.2 | 38 6 57 | F 68% |
| 251.9 | 39.7 | A | 352 | 3.5 | 22 77 1 | F 72% |
| 263.6 | 37.9 | A | 90.5 | 0.9 | 5 5 90 | F 76% |
| 276.1 | 36.2 | A | 54.8 | 0.5 | 10 8 82 | F 89% |
| 277.1 | 36.1 | A | 28.7 | 0.3 | 73 2 25 | F 78% |
| 289.9 | 34.5 | A | 17.1 | 0.2 | 30 68 2 | F 82% |
| 291.8 | 34.3 | A | 5.56 | 0.1 | 12 64 24 | F 72%, O 16% |
| 296.9 | 33.7 | A | 20.3 | 0.2 | 2 44 55 | F 59%, O 24% |
| 308.9 | 32.4 | A | 49.8 | 0.5 | 14 2 83 | F 71%, O 16% |
| 312.9 | 32.0 | A | 14.6 | 0.1 | 65 29 6 | F 82% |
| 316.7 | 31.6 | A | 105 | 1.1 | 0 99 1 | F 79%, Al 15% |
| 324.6 | 30.8 | A | 2.21 | 0.0 | 38 61 0 | F 48%, O 28%, Al 22% |
| 331.8 | 30.1 | A | 49.8 | 0.5 | 51 8 41 | F 68%, O 21% |
| 337.1 | 29.7 | A | 210 | 2.1 | 23 77 0 | F 60%, Al 20%, O 17% |
| 349.9 | 28.6 | A | 111 | 1.1 | 63 14 23 | F 78% |
| 355.9 | 28.1 | A | 29.6 | 0.3 | 19 44 36 | F 73% |
| 367.5 | 27.2 | A | 58.9 | 0.6 | 27 59 14 | F 57%, Al 21%, O 20% |
| 373.7 | 26.8 | A | 130 | 1.3 | 8 34 58 | F 66%, Al 28% |
| 377.6 | 26.5 | A | 126 | 1.3 | 76 11 13 | F 66%, O 23% |
| 386.4 | 25.9 | A | 20.3 | 0.2 | 25 65 11 | F 68%, Al 21% |
| 404.2 | 24.7 | A | 211 | 2.1 | 20 1 79 | F 52%, Al 32% |
| 409.8 | 24.4 | A | 104 | 1.0 | 19 67 14 | F 64%, Al 24% |
| 414.8 | 24.1 | A | 27.3 | 0.3 | 68 13 19 | F 63%, O 20%, Al 15% |
| 424.3 | 23.6 | A | 324 | 3.2 | 3 25 71 | F 57%, Al 24%, O 18% |
| 431.8 | 23.2 | A | 156 | 1.6 | 93 2 4 | F 47%, Al 34%, O 17% |
| 433.4 | 23.1 | A | 58.4 | 0.6 | 2 26 72 | F 63%, Al 18%, O 17% |
| 443.4 | 22.6 | A | 455 | 4.5 | 41 53 7 | F 64%, Al 23% |
| 455.3 | 22.0 | A | 140 | 1.4 | 32 51 17 | F 57%, Al 28% |
| 459.0 | 21.8 | A | 226 | 2.3 | 0 98 2 | F 52%, Al 28%, O 19% |
| 469.3 | 21.3 | A | 80.6 | 0.8 | 10 77 13 | F 70%, Al 19% |
| 480.1 | 20.8 | A | 195 | 1.9 | 10 3 87 | F 76% |
| 492.6 | 20.3 | A | 38.7 | 0.4 | 4 94 1 | F 61%, O 22%, Al 16% |
| 502.6 | 19.9 | A | 266 | 2.7 | 14 7 78 | F 67%, Al 26% |
| 507.5 | 19.7 | A | 168 | 1.7 | 27 70 3 | F 65%, Al 25% |
| 533.2 | 18.8 | A | 312 | 3.1 | 14 3 83 | F 64%, Al 23%; stretches Al–F |
| 553.1 | 18.1 | A | 469 | 4.7 | 33 56 10 | F 43%, Al 30%, O 26%; stretches Al–F |
| 571.0 | 17.5 | A | 177 | 1.8 | 51 48 1 | F 71%, Al 17%; stretches Al–F |
| 579.8 | 17.2 | A | 125 | 1.2 | 38 0 62 | Al 37%, O 33%, F 29% |
| 589.0 | 17.0 | A | 439 | 4.4 | 83 13 4 | F 53%, Al 40%; stretches Al–F |
| 627.0 | 16.0 | A | 252 | 2.5 | 24 75 1 | F 55%, Al 30%; stretches Al–F |
| 652.6 | 15.3 | A | 96.7 | 1.0 | 12 15 73 | O 51%, Al 31%, F 17%; stretches Al–O and Al–F |
| 656.0 | 15.2 | A | 144 | 1.4 | 8 82 10 | Al 37%, F 32%, O 31%; stretches Al–F and Al–O |
| 705.8 | 14.2 | A | 193 | 1.9 | 9 91 0 | Al 47%, O 34%, F 19%; stretches Al–O and Al–F |
| 726.0 | 13.8 | A | 638 | 6.4 | 53 47 1 | O 56%, Al 26%, F 18%; stretches Al–O |
| 778.6 | 12.8 | A | 237 | 2.4 | 98 1 0 | O 70%, Al 25%; stretches Al–O |
| 807.5 | 12.4 | A | 245 | 2.4 | 10 25 64 | O 78%, Al 19%; stretches Al–O |
| 836.2 | 12.0 | A | 327 | 3.3 | 23 39 38 | O 70%, Al 28%; stretches Al–O |
| 866.2 | 11.5 | A | 819 | 8.2 | 1 0 99 | O 76%, Al 22%; stretches Al–O |

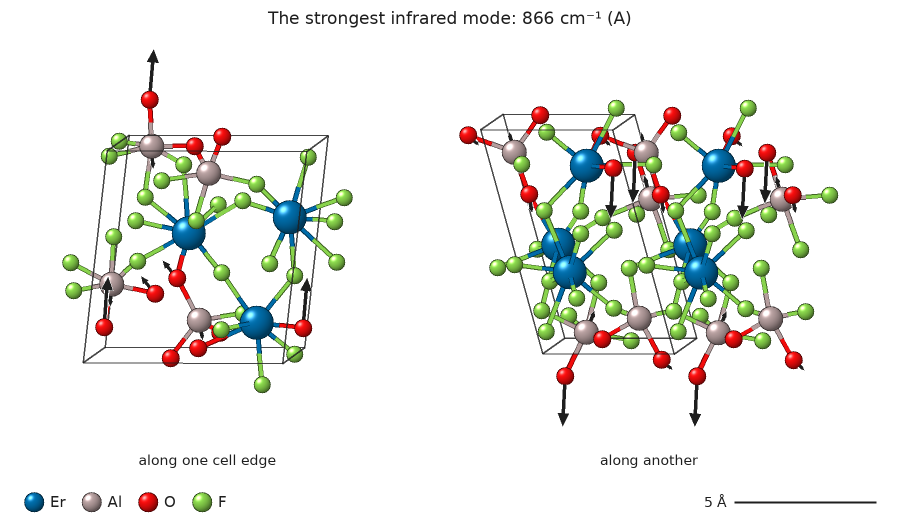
The strongest infrared mode of polymorph S1 of Er3Al4O4F13, at 866 cm⁻¹ (A). Its kinetic energy and motion: O 76%, Al 22%; stretches Al–O. The arrows give the atoms' displacements, much enlarged and seen along two edges of the cell. Those under 15% of the largest are left out.

## The spectrum

A line's oscillator tensor is S(αβ) = 4π(e²/4πε₀) p(α) p(β)/V, with e²/4πε₀ = 14.400 eV Å and V = 265.71 Å³, times 521.47² to put it in cm⁻². With ε∞, from the permittivity's run, in the last row:

| cm⁻¹ | S xx | yy | zz | yz | xz | xy |
| --- | --- | --- | --- | --- | --- | --- |
| 68.4 | 2980 | 2436 | 2943 | 2678 | -2962 | -2694 |
| 88.4 | 489 | 1072 | 2270 | 1560 | 1054 | 724 |
| 95.9 | 340 | 2181 | 567 | 1112 | 439 | 862 |
| 107.2 | 8906 | 2 | 696 | -36 | -2489 | 130 |
| 116.5 | 9896 | 55 | 4483 | -496 | 6661 | -737 |
| 124.7 | 908 | 199 | 9938 | 1405 | -3004 | -425 |
| 133.1 | 1006 | 35 | 915 | 178 | -959 | -186 |
| 144.8 | 4064 | 806 | 66 | 230 | 517 | 1810 |
| 150.0 | 23506 | 7537 | 555 | -2045 | 3611 | -13310 |
| 165.1 | 9190 | 11907 | 13835 | 12835 | 11276 | 10461 |
| 173.4 | 473 | 156 | 2962 | -679 | 1184 | -271 |
| 180.2 | 422 | 899 | 89 | 282 | -194 | -616 |
| 183.4 | 4073 | 2153 | 21006 | -6725 | -9250 | 2961 |
| 191.7 | 8551 | 4014 | 20788 | -9135 | -13332 | 5859 |
| 199.7 | 1197 | 13461 | 18 | -492 | -147 | 4014 |
| 201.5 | 743 | 14118 | 7574 | 10340 | 2372 | 3239 |
| 217.5 | 42 | 7340 | 1701 | -3533 | -266 | 552 |
| 219.1 | 5638 | 9 | 5426 | -219 | -5531 | 223 |
| 221.8 | 1704 | 73 | 3829 | 527 | -2554 | -352 |
| 227.3 | 40152 | 5449 | 274 | -1223 | 3319 | -14791 |
| 235.8 | 124 | 2788 | 1586 | 2102 | -443 | -587 |
| 239.5 | 1579 | 236 | 2382 | 750 | -1939 | -611 |
| 251.9 | 14433 | 51700 | 736 | -6167 | -3258 | 27316 |
| 263.6 | 856 | 896 | 15438 | -3719 | -3634 | 876 |
| 276.1 | 1081 | 825 | 8511 | 2650 | 3034 | 944 |
| 277.1 | 3958 | 134 | 1357 | 427 | 2318 | 728 |
| 289.9 | 976 | 2200 | 67 | -384 | -255 | 1465 |
| 291.8 | 129 | 678 | 248 | 410 | 179 | 296 |
| 296.9 | 66 | 1688 | 2104 | -1885 | -372 | 333 |
| 308.9 | 1336 | 235 | 7893 | 1361 | -3247 | -560 |
| 312.9 | 1806 | 792 | 167 | 364 | -550 | -1196 |
| 316.7 | 29 | 19888 | 110 | 1476 | 56 | 754 |
| 324.6 | 161 | 257 | 1 | 16 | -13 | -203 |
| 331.8 | 4821 | 759 | 3880 | 1717 | 4325 | 1913 |
| 337.1 | 9219 | 30736 | 1 | 183 | 100 | 16833 |
| 349.9 | 13366 | 2914 | 4833 | -3753 | 8037 | -6241 |
| 355.9 | 1091 | 2494 | 2045 | -2258 | 1494 | -1650 |
| 367.5 | 3038 | 6619 | 1527 | -3179 | -2154 | 4484 |
| 373.7 | 2069 | 8303 | 14305 | 10898 | -5440 | -4145 |
| 377.6 | 18181 | 2727 | 3036 | -2878 | -7430 | 7042 |
| 386.4 | 947 | 2492 | 420 | -1023 | 630 | -1536 |
| 404.2 | 7890 | 389 | 31843 | 3521 | -15851 | -1753 |
| 409.8 | 3744 | 13187 | 2825 | -6103 | 3252 | -7027 |
| 414.8 | 3520 | 667 | 1005 | 818 | -1880 | -1532 |
| 424.3 | 2117 | 15510 | 43891 | -26091 | 9638 | -5730 |
| 431.8 | 27743 | 671 | 1309 | 938 | 6027 | 4315 |
| 433.4 | 228 | 2917 | 7943 | -4814 | 1347 | -816 |
| 443.4 | 35344 | 45458 | 5621 | 15984 | -14095 | -40083 |
| 455.3 | 8427 | 13722 | 4533 | -7887 | 6181 | -10753 |
| 459.0 | 0 | 41992 | 884 | -6092 | 17 | -119 |
| 469.3 | 1493 | 11853 | 1968 | -4830 | 1714 | -4207 |
| 480.1 | 3770 | 1107 | 32124 | 5965 | -11005 | -2043 |
| 492.6 | 314 | 6947 | 93 | 806 | 171 | 1477 |
| 502.6 | 7213 | 3749 | 39595 | 12184 | -16899 | -5200 |
| 507.5 | 8593 | 22377 | 1034 | 4811 | 2981 | 13866 |
| 533.2 | 8200 | 2054 | 49101 | -10043 | 20066 | -4104 |
| 553.1 | 29738 | 50274 | 9006 | 21279 | 16365 | 38666 |
| 571.0 | 17241 | 16110 | 323 | -2280 | -2359 | 16666 |
| 579.8 | 8943 | 49 | 14728 | 852 | -11477 | -664 |
| 589.0 | 69137 | 10841 | 3483 | -6145 | 15518 | -27377 |
| 627.0 | 11591 | 35915 | 388 | -3735 | 2122 | -20403 |
| 652.6 | 2256 | 2756 | 13358 | -6068 | 5490 | -2494 |
| 656.0 | 2186 | 22421 | 2700 | 7780 | -2429 | -7001 |
| 705.8 | 3118 | 33452 | 17 | 754 | 230 | 10213 |
| 726.0 | 63975 | 56512 | 796 | 6706 | 7135 | 60128 |
| 778.6 | 44324 | 533 | 151 | 284 | -2591 | -4861 |
| 807.5 | 4876 | 11849 | 29824 | 18799 | -12059 | -7601 |
| 836.2 | 14406 | 24185 | 23485 | -23832 | 18394 | -18666 |
| 866.2 | 980 | 23 | 154595 | 1873 | 12307 | 149 |
| ε∞ | 2.428 | 2.543 | 2.498 | 0.004 | 0.005 | 0.019 |

Each line is a damped oscillator, which adds S/(ω₀² − ω² − iγω) to ε∞. A harmonic calculation gives no γ, so for drawing and tabulating the curves it is set to 3 cm⁻¹ plus 2% of ω₀, which is a setting and not a result. The peaks' heights rest on that, and their areas don't. With the complex index N = √ε, the reflectivity at normal incidence is |(N − 1)/(N + 1)|² and the absorption coefficient is 4πω Im N, with ω in cm⁻¹. Where a line is strong enough for its longitudinal frequency to lie well above it compared with the damping, the real part of the permittivity along its polarisation is negative over much of the range between the two, so light of that polarisation is strongly reflected there (a reststrahlen band), with a peak reflectivity that depends on the assumed damping. The permittivity has off-diagonal entries, which mix the polarisations, so these curves from its diagonal are approximate.

| cm⁻¹ | ε xx (real, imaginary) | ε yy (real, imaginary) | ε zz (real, imaginary) | Reflectivity along x, y, z (%) | Mean absorption (cm⁻¹) |
| --- | --- | --- | --- | --- | --- |
| 10 | 9.79, 0.02 | 8.58, 0.01 | 9.07, 0.02 | 26.6 24.1 25.2 | 0.370 |
| 20 | 9.91, 0.05 | 8.65, 0.03 | 9.18, 0.04 | 26.8 24.3 25.4 | 1.57 |
| 30 | 10.14, 0.08 | 8.80, 0.05 | 9.38, 0.07 | 27.3 24.6 25.8 | 3.99 |
| 40 | 10.53, 0.13 | 9.05, 0.09 | 9.72, 0.11 | 28.0 25.1 26.5 | 8.75 |
| 50 | 11.22, 0.24 | 9.53, 0.17 | 10.35, 0.22 | 29.2 26.1 27.6 | 20.4 |
| 60 | 12.91, 0.78 | 10.79, 0.60 | 11.95, 0.75 | 31.9 28.5 30.4 | 77.9 |
| 70 | 6.32, 6.62 | 5.24, 5.36 | 5.39, 6.52 | 29.2 25.5 28.5 | 1024 |
| 80 | 10.40, 0.77 | 8.46, 0.65 | 9.59, 0.94 | 27.8 23.9 26.3 | 128 |
| 90 | 12.14, 1.65 | 8.45, 2.59 | 7.41, 4.20 | 31.0 25.2 25.6 | 536 |
| 100 | 16.39, 2.73 | 6.03, 1.48 | 9.59, 1.20 | 36.9 18.6 26.4 | 347 |
| 110 | 7.56, 9.99 | 8.08, 0.38 | 12.33, 2.39 | 36.2 23.0 31.5 | 913 |
| 120 | 0.91, 7.36 | 9.16, 0.43 | 11.36, 6.76 | 34.7 25.4 33.9 | 1427 |
| 130 | 8.24, 2.64 | 10.17, 0.56 | 2.57, 4.22 | 24.8 27.3 21.1 | 889 |
| 140 | 14.43, 4.28 | 12.42, 1.34 | 6.79, 1.28 | 35.3 31.3 20.4 | 581 |
| 150 | 5.34, 28.04 | 10.80, 9.34 | 10.00, 1.86 | 56.4 36.6 27.5 | 3153 |
| 160 | 2.77, 5.24 | 12.40, 4.31 | 15.42, 4.71 | 24.8 32.8 36.6 | 1643 |
| 170 | 0.05, 4.04 | 4.55, 4.21 | 7.33, 6.76 | 27.6 21.7 30.2 | 2471 |
| 180 | 5.68, 3.59 | 9.83, 3.22 | 15.50, 11.17 | 21.6 28.2 41.5 | 1938 |
| 190 | 5.95, 6.91 | 12.69, 5.43 | 4.63, 17.42 | 29.7 34.1 47.7 | 3655 |
| 200 | 3.73, 3.27 | 8.93, 19.25 | -1.76, 8.06 | 17.7 48.2 43.9 | 4609 |
| 210 | 7.77, 2.37 | 2.81, 4.01 | 0.16, 2.72 | 23.6 20.1 21.6 | 2265 |
| 220 | 11.99, 9.55 | 3.97, 5.15 | 0.69, 6.65 | 37.7 24.2 33.3 | 3823 |
| 230 | -8.37, 16.56 | 5.36, 4.23 | 0.89, 1.93 | 62.5 22.6 12.0 | 5119 |
| 240 | -1.97, 3.85 | 9.19, 4.16 | 1.88, 2.48 | 42.1 28.2 13.1 | 3247 |
| 250 | 1.87, 6.91 | 12.90, 21.57 | 3.91, 1.56 | 31.5 50.0 12.8 | 4697 |
| 260 | -1.65, 2.29 | -5.81, 5.66 | 6.58, 4.70 | 42.8 61.9 25.3 | 5448 |
| 270 | 0.89, 1.45 | -0.47, 1.84 | 1.61, 3.74 | 8.5 26.4 20.2 | 3207 |
| 280 | 0.43, 1.95 | 2.03, 1.34 | -0.11, 3.13 | 15.2 6.9 25.4 | 3056 |
| 290 | 1.71, 1.06 | 3.74, 2.08 | 2.22, 1.24 | 4.9 13.7 6.9 | 1592 |
| 300 | 2.76, 0.69 | 4.54, 1.69 | 3.11, 1.59 | 6.9 14.8 10.6 | 1300 |
| 310 | 3.58, 1.40 | 7.41, 3.22 | 2.39, 3.16 | 11.4 24.0 16.4 | 2373 |
| 320 | 4.16, 1.08 | 2.53, 5.71 | 2.90, 0.97 | 12.6 26.7 8.1 | 2556 |
| 330 | 5.67, 2.82 | 6.23, 4.42 | 4.04, 1.60 | 19.9 24.3 13.3 | 2498 |
| 340 | 3.29, 3.58 | -0.78, 7.74 | 4.22, 1.06 | 18.4 40.3 12.8 | 4575 |
| 350 | 3.04, 4.85 | 1.29, 2.94 | 4.84, 2.23 | 23.3 16.8 16.8 | 3857 |
| 360 | 2.88, 2.03 | 2.88, 2.24 | 5.07, 1.65 | 11.7 12.5 16.3 | 2334 |
| 370 | 4.52, 3.13 | 3.32, 3.79 | 6.46, 3.63 | 18.4 19.2 23.0 | 3585 |
| 380 | 1.19, 4.69 | 2.04, 2.54 | 3.47, 2.97 | 25.4 13.3 16.3 | 4571 |
| 390 | 2.33, 1.66 | 3.31, 1.55 | 5.82, 2.00 | 9.0 11.0 18.8 | 2190 |
| 400 | 4.32, 2.22 | 5.32, 1.68 | 8.42, 5.62 | 15.5 17.0 29.2 | 3016 |
| 410 | 3.72, 3.04 | 5.52, 4.20 | 3.02, 5.81 | 16.9 22.8 26.6 | 4990 |
| 420 | 4.83, 2.82 | 6.21, 3.94 | 5.90, 7.48 | 18.2 23.2 30.9 | 4788 |
| 430 | 5.58, 6.90 | 5.73, 4.50 | -1.32, 6.81 | 29.5 23.8 40.6 | 7558 |
| 440 | 2.63, 7.48 | 7.85, 8.60 | -0.26, 3.28 | 32.0 33.9 27.1 | 7996 |
| 450 | -1.84, 4.70 | 2.66, 8.37 | 1.09, 2.21 | 41.0 34.3 13.0 | 8357 |
| 460 | -1.12, 2.31 | -1.94, 10.85 | 2.12, 2.02 | 35.4 47.7 10.6 | 8745 |
| 470 | 0.42, 1.36 | -3.10, 5.01 | 3.97, 2.66 | 11.6 49.0 16.0 | 6821 |
| 480 | 1.24, 1.38 | -1.12, 2.30 | 2.75, 6.30 | 6.9 35.4 28.4 | 6726 |
| 490 | 2.01, 1.05 | 0.85, 2.42 | 1.87, 3.27 | 5.6 15.4 17.3 | 4637 |
| 500 | 2.86, 2.00 | 1.61, 3.07 | 3.01, 6.28 | 11.5 16.7 28.2 | 6142 |
| 510 | 1.58, 2.10 | -0.52, 3.89 | -0.87, 3.71 | 11.1 30.8 33.0 | 8000 |
| 520 | 2.45, 1.12 | 0.31, 1.52 | 1.61, 2.53 | 7.0 13.9 13.7 | 4293 |
| 530 | 3.47, 1.75 | 1.87, 1.42 | 2.55, 6.20 | 12.0 7.1 28.4 | 5295 |
| 540 | 3.70, 1.94 | 3.31, 2.10 | -2.55, 4.03 | 13.2 12.8 46.5 | 6678 |
| 550 | 4.46, 4.09 | 3.72, 6.03 | -1.05, 2.28 | 21.2 27.0 34.5 | 8116 |
| 560 | 2.37, 3.38 | -1.05, 4.21 | -0.79, 1.43 | 17.4 35.1 33.9 | 8633 |
| 570 | 3.46, 4.21 | -0.24, 3.30 | 0.35, 1.27 | 20.9 27.0 11.9 | 7222 |
| 580 | 3.49, 5.50 | -0.18, 1.96 | 0.09, 2.27 | 25.4 22.1 20.2 | 8042 |
| 590 | -1.25, 8.68 | 0.13, 2.02 | -0.48, 1.25 | 43.2 18.6 28.3 | 10295 |
| 600 | -3.02, 2.96 | 0.65, 1.10 | 0.01, 0.55 | 54.2 7.3 18.8 | 7492 |
| 610 | -1.24, 1.37 | 1.78, 1.14 | 0.54, 0.35 | 44.3 5.4 3.3 | 4800 |
| 620 | -0.06, 1.32 | 2.79, 2.48 | 0.96, 0.32 | 18.8 13.4 0.6 | 4360 |
| 630 | -0.36, 1.50 | 0.23, 3.65 | 1.31, 0.37 | 24.5 25.1 1.1 | 6439 |
| 640 | 0.08, 0.75 | 0.50, 1.70 | 1.73, 0.57 | 15.1 13.0 2.9 | 4260 |
| 650 | 0.63, 0.73 | 1.44, 2.22 | 1.73, 1.45 | 4.8 12.1 7.1 | 4626 |
| 660 | 0.73, 0.61 | -0.01, 2.31 | 0.67, 1.01 | 3.1 21.4 6.5 | 5334 |
| 670 | 1.15, 0.41 | 0.49, 1.03 | 0.97, 0.39 | 1.0 8.5 1.0 | 2682 |
| 680 | 1.61, 0.40 | 1.38, 0.82 | 1.29, 0.23 | 2.0 3.2 0.6 | 1691 |
| 690 | 2.10, 0.50 | 2.30, 1.13 | 1.53, 0.17 | 4.0 6.7 1.2 | 1752 |
| 700 | 2.69, 0.84 | 3.02, 2.55 | 1.73, 0.15 | 7.0 14.0 1.9 | 2918 |
| 710 | 3.25, 1.52 | 1.38, 3.40 | 1.91, 0.15 | 10.7 19.0 2.6 | 4568 |
| 720 | 3.64, 3.67 | 1.63, 3.90 | 2.07, 0.18 | 19.0 20.9 3.3 | 6264 |
| 730 | -0.38, 4.35 | -1.62, 4.08 | 2.19, 0.19 | 31.1 39.2 3.8 | 10210 |
| 740 | -0.47, 1.66 | -1.56, 1.51 | 2.35, 0.17 | 26.5 48.2 4.5 | 7649 |
| 750 | 0.48, 0.96 | -0.72, 0.73 | 2.55, 0.18 | 8.1 44.3 5.3 | 4819 |
| 760 | 1.31, 1.00 | -0.13, 0.46 | 2.76, 0.22 | 4.3 27.9 6.3 | 3283 |
| 770 | 1.96, 1.93 | 0.30, 0.37 | 3.02, 0.29 | 10.0 8.5 7.4 | 3248 |
| 780 | 0.24, 3.22 | 0.63, 0.36 | 3.34, 0.41 | 23.3 2.3 8.8 | 5074 |
| 790 | -0.55, 1.45 | 0.96, 0.41 | 3.77, 0.69 | 28.7 1.0 10.7 | 4657 |
| 800 | 0.03, 0.84 | 1.25, 0.71 | 4.17, 1.53 | 16.4 2.5 13.5 | 4386 |
| 810 | 0.27, 0.73 | 0.94, 1.00 | 3.13, 2.28 | 10.3 4.9 13.1 | 5362 |
| 820 | 0.57, 0.57 | 1.05, 0.77 | 3.18, 1.52 | 4.2 3.0 10.6 | 3827 |
| 830 | 0.82, 0.84 | 1.25, 1.25 | 3.90, 1.99 | 4.2 6.0 13.8 | 4928 |
| 840 | 0.32, 0.91 | 0.26, 1.40 | 3.65, 2.55 | 10.2 13.9 15.1 | 6911 |
| 850 | 0.35, 0.42 | 0.19, 0.59 | 4.60, 3.07 | 7.1 12.1 18.4 | 5188 |
| 860 | 0.57, 0.26 | 0.46, 0.29 | 4.82, 6.69 | 2.4 4.2 28.8 | 6050 |
| 870 | 0.70, 0.19 | 0.67, 0.18 | -1.77, 7.87 | 1.1 1.2 43.8 | 8892 |
| 880 | 0.83, 0.13 | 0.83, 0.13 | -2.94, 3.20 | 0.3 0.3 52.2 | 7542 |
| 890 | 0.94, 0.09 | 0.95, 0.10 | -1.81, 1.44 | 0.1 0.1 53.6 | 5715 |
| 900 | 1.03, 0.07 | 1.04, 0.08 | -0.98, 0.79 | 0.0 0.0 50.2 | 4269 |
| 910 | 1.11, 0.06 | 1.13, 0.06 | -0.42, 0.50 | 0.1 0.1 41.6 | 3029 |
| 920 | 1.18, 0.05 | 1.20, 0.05 | -0.04, 0.35 | 0.2 0.2 26.0 | 1879 |
| 930 | 1.24, 0.05 | 1.26, 0.05 | 0.25, 0.26 | 0.3 0.3 10.3 | 1065 |
| 940 | 1.29, 0.04 | 1.31, 0.04 | 0.47, 0.20 | 0.4 0.5 3.7 | 695 |
| 950 | 1.34, 0.04 | 1.37, 0.04 | 0.65, 0.16 | 0.5 0.6 1.4 | 511 |
| 960 | 1.38, 0.03 | 1.41, 0.03 | 0.79, 0.13 | 0.7 0.7 0.5 | 403 |
| 970 | 1.42, 0.03 | 1.45, 0.03 | 0.91, 0.11 | 0.8 0.9 0.1 | 331 |
| 980 | 1.46, 0.03 | 1.49, 0.03 | 1.01, 0.09 | 0.9 1.0 0.1 | 280 |
| 990 | 1.49, 0.03 | 1.53, 0.03 | 1.10, 0.08 | 1.0 1.1 0.1 | 242 |
| 1000 | 1.53, 0.02 | 1.56, 0.02 | 1.18, 0.07 | 1.1 1.2 0.2 | 212 |
| 1010 | 1.56, 0.02 | 1.59, 0.02 | 1.25, 0.06 | 1.2 1.4 0.3 | 189 |
| 1020 | 1.58, 0.02 | 1.62, 0.02 | 1.31, 0.05 | 1.3 1.5 0.5 | 170 |
| 1030 | 1.61, 0.02 | 1.65, 0.02 | 1.36, 0.05 | 1.4 1.6 0.6 | 154 |
| 1040 | 1.64, 0.02 | 1.68, 0.02 | 1.41, 0.04 | 1.5 1.7 0.7 | 141 |
| 1050 | 1.66, 0.02 | 1.70, 0.02 | 1.46, 0.04 | 1.6 1.8 0.9 | 130 |
| 1060 | 1.68, 0.02 | 1.73, 0.02 | 1.50, 0.04 | 1.7 1.8 1.0 | 120 |
| 1070 | 1.70, 0.02 | 1.75, 0.02 | 1.54, 0.03 | 1.7 1.9 1.1 | 111 |

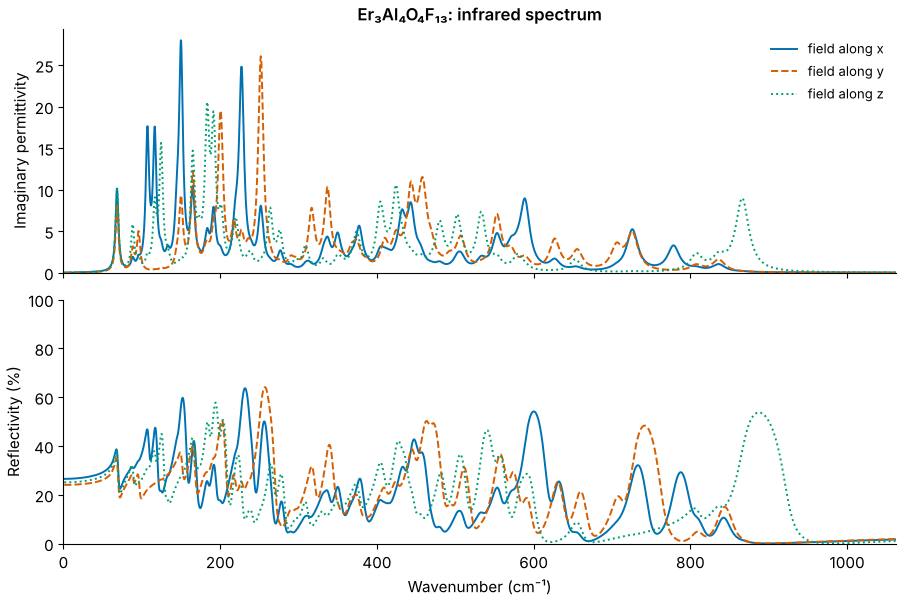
The imaginary permittivity (top) and the reflectivity at normal incidence (bottom) of polymorph S1 of Er3Al4O4F13, for light polarised along each Cartesian axis. Each line has an assumed width of 3 cm⁻¹ plus 2% of its frequency.

Without damping, the widest bands of negative permittivity are 589–617 cm⁻¹ along x; 726–764 cm⁻¹ along y; 866–923 cm⁻¹ along z.

## Error bars

The whole strength is 10017 ± 1 km/mol per formula unit. None of the tests changes it in these digits. With the field's response in HSE06 instead it is 10009 km/mol per formula unit, which the error bar leaves out.

The error bars are numerical, and rounded up. They leave out the functional's own error, which is usually the larger, and all effects of temperature.

## Limits

Widths are assumed. Overtones, combinations, free carriers and the shifts that a powder's grains cause are left out.
